# Growing a film: the amorphous limit and substrates: CsZnCuF4, polymorph S1

The nominal charges in CsZnCuF4 are Cs +1, Zn +2, Cu +1 and F -1.

Five copies of S1, of 112 atoms each, were melted in the learned potential at 1600 K, which is superheated and no melting point, and held there for 8 ps. Each liquid was relaxed as it stood, and also cooled from 1200 to 320 K at 27.5 K/ps and then relaxed.

To melt it, the crystal was expanded and heated in steps. The slowest element's mean square displacement in each step, as the median of the five, and then in each held liquid over its second half:
```
1200 K  2.12 Å²
1600 K  5.79 Å²
in the liquids: 15.3 8.5 10.2 5.9 14.1 Å²
```

Energies in meV/atom at 0 K. Strongest Bragg peak (S1 has 0.92; above 0.5 not counted as a glass). Share of the nominal anions bonded to another one.
```
melt  quench   E - E(S1)  V/V(S1)  Bragg peak  paired anions
   1  at once      +79.9     1.14        0.14           0.00
   2  at once      +94.6     1.15        0.15           0.00
   3  at once      +83.6     1.12        0.13           0.00
   4  at once      +94.4     1.21        0.17           0.00
   5  at once      +86.9     1.13        0.16           0.00
   1  cooled       +73.6     1.10        0.15           0.00
   2  cooled       +73.9     1.14        0.14           0.00
   3  cooled       +66.4     1.16        0.13           0.00
   4  cooled       +67.8     1.16        0.15           0.00
   5  cooled       +73.6     1.14        0.17           0.00
at once: 5 glasses, lowest +79.9, mean +87.9, standard deviation 6.5
cooled: 5 glasses, lowest +66.4, mean +71.1, standard deviation 3.7
```

The samples are small and were cooled in picoseconds, so a real amorphous film would lie lower, and the limit is an upper bound. The standard deviation is between melts, and leaves out the error of the potential. Only lattices were compared, with nothing calculated of the interface or of reactions at it. Matches in large cells often arise by chance.

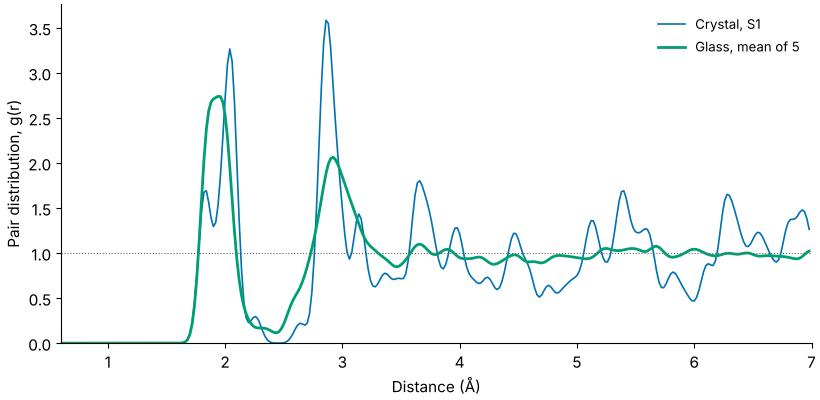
The pair distribution of all atoms in S1 and in the cooled glasses, broadened by 0.05 Å.

Each close polymorph's matches follow. Planes are indexed in the conventional cell on the first line, and a positive strain stretches the film.

```
S1: P2_1/m, a b c 7.244 6.188 10.071, angles 90.0 93.8 90.0, from DFT
substrate  face        film plane  cells, film:substrate  area (Å²)  film's strains (%)
Pt         (1 1 1)     (0 1 0)                      1:11       73.5  +1.73 -0.73
InP        (1 1 1)     (0 0 1)                       2:6       90.0  +0.90 -0.47
LiF        (0 0 1)     (1 0 1)                      1:10       79.1  +1.62 -1.67
MgF2       (1 1 0)     (1 0 1)                       1:4       78.8  +1.61 -2.07
BaF2       (1 1 0)     (1 0 1)                       1:3       80.6  +2.26 -0.36
KCl        (0 0 1)     (1 0 1)                       1:4       77.6  +0.68 -2.58
substrates that match: 6 of 29
```

```
S2: P-1, a b c 6.198 7.217 20.288, angles 87.4 88.5 86.1, from DFT
substrates that match: 0 of 29
```

```
S41: Pm, a b c 7.222 6.431 9.922, angles 90.0 94.3 90.0, from DFT
substrate  face        film plane  cells, film:substrate  area (Å²)  film's strains (%)
Pt         (1 1 1)     (0 1 0)                      1:11       73.5  +2.64 +0.24
TiO2       (1 1 0)     (1 0 -1)                      1:4       76.5  +0.78 -0.20
LiF        (0 0 1)     (1 0 1)                      1:10       79.1  -0.97 -2.22
MgF2       (0 0 1)     (1 0 1)                       1:4       84.5  +2.34 +1.05
CdTe       (0 0 1)     (1 0 1)                       1:4       85.1  +2.73 +1.44
InP        (1 1 1)     (0 0 1)                       2:6       90.0  -0.17 -2.91
substrates that match: 7 of 29, the first 6 shown
```

```
S32: P1, a b c 6.193 7.279 20.185, angles 93.3 90.2 90.4, from DFT
substrate  face        film plane  cells, film:substrate  area (Å²)  film's strains (%)
InP        (1 1 1)     (0 0 1)                       2:6       90.0  +0.88 -1.01
Pt         (1 1 1)     (0 0 1)                      2:14       93.6  +2.84 +0.92
substrates that match: 2 of 29
```

```
S49: P-1, a b c 6.225 12.138 12.798, angles 70.7 89.2 89.1, from DFT
substrate  face        film plane  cells, film:substrate  area (Å²)  film's strains (%)
BaF2       (0 0 1)     (0 0 1)                       1:4       76.0  +1.84 -1.17
LiF        (0 0 1)     (0 1 0)                      1:10       79.1  +1.18 -1.88
MgF2       (1 1 0)     (0 1 0)                       1:4       78.8  +1.66 -2.74
KCl        (0 0 1)     (0 1 0)                       1:4       77.6  +0.25 -2.78
substrates that match: 4 of 29
```

```
S3: C2/c, a b c 18.765 4.022 12.546, angles 90.0 109.5 90.0, from DFT
substrate  face        film plane  cells, film:substrate  area (Å²)  film's strains (%)
LiF        (0 0 1)     (2 0 1)                       1:9       71.2  -0.59 -1.12
GaAs       (1 1 1)     (4 0 -1)                      1:7       96.7  +2.31 -0.68
Ge         (1 1 1)     (4 0 -1)                      1:7       96.9  +2.39 -0.59
substrates that match: 3 of 29
```

```
S7: I2_12_12_1, a b c 4.023 17.691 18.821, angles 90.0 90.0 90.0, from DFT
substrate  face        film plane  cells, film:substrate  area (Å²)  film's strains (%)
LiF        (0 0 1)     (0 3 1)                      1:15      118.6  +0.82 -1.14
substrates that match: 1 of 29
```

```
S9: C2, a b c 25.804 4.024 18.762, angles 90.0 113.6 90.0, from DFT
substrate  face        film plane  cells, film:substrate  area (Å²)  film's strains (%)
LiF        (0 0 1)     (2 0 -1)                      1:9       71.2  -0.69 -1.17
substrates that match: 1 of 29
```

```
S4: C2/m, a b c 36.585 12.521 4.040, angles 90.0 95.6 90.0, from DFT
substrate  face        film plane  cells, film:substrate  area (Å²)  film's strains (%)
LiF        (0 0 1)     (3 1 0)                      1:13      102.8  -0.86 -1.86
substrates that match: 1 of 29
```

```
S61: P2_1, a b c 6.966 7.150 9.494, angles 90.0 98.7 90.0, from DFT
substrate  face        film plane  cells, film:substrate  area (Å²)  film's strains (%)
InP        (1 1 1)     (1 0 1)                       1:6       90.0  +0.83 -0.84
Pt         (1 1 1)     (0 0 1)                      2:15      100.2  +0.94 -0.31
KCl        (0 0 1)     (0 0 1)                       2:5       97.0  -0.01 -2.58
LiF        (0 0 1)     (0 0 1)                      2:13      102.8  +2.92 +0.27
substrates that match: 4 of 29
```

```
S102: P1, a b c 9.701 9.712 9.965, angles 87.8 88.7 83.9, from DFT
substrate  face        film plane  cells, film:substrate  area (Å²)  film's strains (%)
KCl        (0 0 1)     (0 1 0)                       1:5       97.0  +1.98 -1.53
BaF2       (0 0 1)     (0 1 0)                       1:5       95.0  +0.92 -2.55
Al2O3      (0 1 -1 2)  (0 1 0)                       1:4       97.2  +2.98 -2.32
substrates that match: 3 of 29
```

```
S10: P1, a b c 4.039 6.257 27.749, angles 83.6 87.0 90.0, from DFT
substrate  face        film plane  cells, film:substrate  area (Å²)  film's strains (%)
LiF        (0 0 1)     (0 1 2)                      1:15      118.6  +2.73 -1.76
Ge         (0 0 1)     (0 1 1)                       1:7      111.9  +2.77 -2.75
GaAs       (0 0 1)     (0 1 0)                       1:7      111.7  +2.70 -2.83
substrates that match: 3 of 29
```

```
S5: C2/m, a b c 18.734 6.226 4.056, angles 90.0 91.6 90.0, from DFT
substrate  face        film plane  cells, film:substrate  area (Å²)  film's strains (%)
KCl        (0 0 1)     (0 0 1)                       1:3       58.2  +0.07 -0.23
BaF2       (0 0 1)     (0 0 1)                       1:3       57.0  -0.97 -1.26
InP        (0 0 1)     (1 0 0)                       2:3       52.0  +2.63 +0.28
Ge         (0 0 1)     (1 1 0)                       2:5       79.9  +1.86 -1.96
GaAs       (0 0 1)     (1 1 0)                       2:5       79.8  +1.77 -2.04
KTaO3      (0 0 1)     (1 1 0)                       2:5       79.3  +1.45 -2.36
substrates that match: 9 of 29, the first 6 shown
```

Those substrates' conventional cells, in Å, as relaxed in r²SCAN+rVV10:
```
Pt       Fm-3m     3.929 3.929 3.929
InP      F-43m     5.887 5.887 5.887
LiF      Fm-3m     3.977 3.977 3.977
MgF2     P4_2/mnm  4.595 4.595 3.030
BaF2     Fm-3m     6.166 6.166 6.166
KCl      Fm-3m     6.230 6.230 6.230
TiO2     P4_2/mnm  4.583 4.583 2.951
CdTe     F-43m     6.523 6.523 6.523
GaAs     F-43m     5.649 5.649 5.649
Ge       Fd-3m     5.654 5.654 5.654
Al2O3    R-3c      4.750 4.750 12.962
KTaO3    Pm-3m     3.982 3.982 3.982
```
